# Adsorption of small molecules: Fe5Pd4O2F14, polymorph S1

The nominal charges in Fe5Pd4O2F14 are Fe +2, Pd +2, O -2 and F -1.

## Set-up

The slabs are cut from polymorph S1, as DFT relaxed it. Its indices are those of the surface energies.

The adsorption energy is E = E_both − E_slab − E_molecule, which is negative where the molecule binds. It bears on how the crystal takes to air, and on its use as a sensor or a catalyst.

The face is (001), on its best cut. It is the upper side of the (001) slab, whose other side differs and isn't searched. It is in a slab of 200 atoms whose surface cell is 10.78 by 9.51 Å at 88.1°, with one molecule in it. The sites are searched in PET-MAD, an open machine-learned potential trained on r²SCAN, with the D3 dispersion correction added. D3 alone treats Fe as Cu and Pd as Ag. In each try the molecule is turned at random, lowered at a random place until it touches, and relaxed together with 14 of the slab's atoms. Those over 4 Å under the top are held. So are the magnetic atoms and their nearest neighbours, out to 1.15 times each one's shortest distance, where PET-OMat had relaxed them, since PET-MAD has no spin. Any binding to them is therefore unsure, in either direction. Water is also started split, as OH and H. A molecule counts as split if its own bonds have changed. After each try the molecule is taken away and the face relaxed again. If that lies over 0.05 eV under the clean face, the molecule has also set off a change of the face, and E_slab is the changed face's energy. A try doesn't count if it gains over 6 eV, if it only swaps an H with the slab, or if the molecule or a piece of it ends over 4.5 Å from the slab.

## The search

PET-MAD returned −1098.2509 eV for the clean slab, and the following for the molecules alone.

| Molecule | Energy (eV) | Bonds (Å) |
| --- | --- | --- |
| H₂O | −15.3019 | O–H 0.96, O–H 0.96 |
| CO₂ | −24.7570 | C–O 1.16, C–O 1.16 |
| CO | −16.0395 | O–C 1.13 |
| NH₃ | −20.7768 | N–H 1.01, N–H 1.01, N–H 1.01 |

### H₂O

The contacts are the shortest distance from each of the molecule's elements to the slab, and name the molecule's atom first. The height is its mean above the face's outermost atom.

| Started | Ended | Energy (eV) | E_slab (eV) | Adsorption energy (eV) | Its bonds (Å) | Closest contacts (Å) | Height (Å) | Face's largest move (Å) | Counts |
| --- | --- | --- | --- | --- | --- | --- | --- | --- | --- |
| whole | whole | −1114.9449 | −1098.2509 | −1.392 | O–H 0.97, O–H 0.98 | H–O 2.06, O–Pd 2.09 | 0.32 | 0.08 | yes |
| whole | whole | −1114.9330 | −1098.2509 | −1.380 | O–H 0.97, O–H 0.98 | H–O 2.01, O–Pd 2.10 | 0.34 | 0.09 | yes |
| whole | whole | −1114.8634 | −1098.2509 | −1.311 | O–H 0.97, O–H 0.97 | O–Pd 2.10, H–O 2.44 | 0.39 | 0.11 | yes |
| whole | whole | −1114.3194 | −1098.2509 | −0.767 | O–H 0.97, O–H 0.97 | H–F 2.00, O–Pd 2.67 | 0.60 | 0.17 | yes |
| whole | whole | −1114.3184 | −1098.2509 | −0.766 | O–H 0.97, O–H 0.97 | H–F 2.05, O–Pd 2.70 | 0.62 | 0.18 | yes |
| whole | whole | −1114.3183 | −1098.2509 | −0.765 | O–H 0.97, O–H 0.97 | H–F 2.04, O–Pd 2.70 | 0.60 | 0.17 | yes |
| split | split | −1114.2290 | −1098.2509 | −0.676 | O–H 0.97 | H–F 0.96, O–Pd 1.92 | −0.05 | 0.49 | yes |
| split | whole | −1114.1793 | −1098.2509 | −0.626 | O–H 0.96, O–H 0.98 | H–F 1.79, O–F 2.74 | 0.76 | 0.10 | yes |
| whole | whole | −1113.8360 | −1098.2509 | −0.283 | O–H 0.96, O–H 0.97 | H–F 1.91, O–F 2.87 | 2.13 | 0.07 | yes |
| split | split | −1113.0896 | −1098.2509 | 0.463 | O–H 0.99 | H–O 0.97, O–Pd 2.10 | 0.10 | 0.15 | yes |
| split | split | −1113.0336 | −1098.2509 | 0.519 | O–H 0.99 | H–Pd 1.51, O–Pd 2.08 | −0.18 | 0.17 | yes |
| split | split | −1112.9577 | −1098.2509 | 0.595 | O–H 0.99 | H–O 0.96, O–Pd 2.11 | 0.06 | 0.19 | yes |
| split | split | −1112.5228 | −1098.2509 | 1.030 | O–H 0.98 | H–O 0.97, O–Pd 1.92 | 0.63 | 0.83 | yes |
| split | split | −1110.0181 | −1098.2509 | 3.535 | O–H 0.99 | O–F 1.46, H–Pd 1.75 | −0.11 | 0.75 | yes |

### CO₂

| Started | Ended | Energy (eV) | E_slab (eV) | Adsorption energy (eV) | Its bonds (Å) | Closest contacts (Å) | Height (Å) | Face's largest move (Å) | Counts |
| --- | --- | --- | --- | --- | --- | --- | --- | --- | --- |
| whole | whole | −1123.8249 | −1098.2509 | −0.817 | C–O 1.15, C–O 1.17 | O–Pd 2.20, C–O 2.81 | 1.03 | 0.07 | yes |
| whole | whole | −1123.7942 | −1098.2509 | −0.786 | C–O 1.15, C–O 1.18 | O–Pd 2.19, C–O 3.00 | 1.01 | 0.08 | yes |
| whole | whole | −1123.7757 | −1098.2509 | −0.768 | C–O 1.15, C–O 1.17 | O–Pd 2.21, C–O 2.94 | 1.06 | 0.12 | yes |
| whole | whole | −1123.4859 | −1098.2509 | −0.478 | C–O 1.16, C–O 1.16 | C–F 2.89, O–F 3.11 | 1.61 | 0.08 | yes |
| whole | whole | −1123.4632 | −1098.2509 | −0.455 | C–O 1.16, C–O 1.16 | C–F 2.73, O–F 2.94 | 1.67 | 0.05 | yes |
| whole | whole | −1123.4565 | −1098.2509 | −0.449 | C–O 1.16, C–O 1.16 | C–F 2.71, O–F 2.92 | 1.68 | 0.05 | yes |
| whole | whole | −1123.2978 | −1098.2509 | −0.290 | C–O 1.16, C–O 1.16 | C–F 2.67, O–F 2.92 | 2.36 | 0.04 | yes |

### CO

| Started | Ended | Energy (eV) | E_slab (eV) | Adsorption energy (eV) | Its bonds (Å) | Closest contacts (Å) | Height (Å) | Face's largest move (Å) | Counts |
| --- | --- | --- | --- | --- | --- | --- | --- | --- | --- |
| whole | whole | −1116.6668 | −1098.2509 | −2.376 | O–C 1.13 | C–Pd 1.84, O–Pd 2.97 | 0.55 | 0.08 | yes |
| whole | whole | −1114.6221 | −1098.2509 | −0.332 | O–C 1.13 | C–Pd 2.94, O–O 3.38 | 1.15 | 0.05 | yes |
| whole | whole | −1114.6092 | −1098.2509 | −0.319 | O–C 1.13 | C–Pd 3.03, O–O 3.28 | 1.22 | 0.06 | yes |
| whole | whole | −1114.6048 | −1098.2509 | −0.314 | O–C 1.13 | C–O 2.81, O–O 3.19 | 1.18 | 0.03 | yes, though still falling |
| whole | whole | −1114.5403 | −1098.2509 | −0.250 | O–C 1.13 | C–F 3.18, O–F 3.30 | 1.54 | 0.05 | yes |
| whole | whole | −1114.5400 | −1098.2509 | −0.250 | O–C 1.13 | C–F 3.18, O–F 3.28 | 1.53 | 0.05 | yes |
| whole | whole | −1114.5074 | −1098.2509 | −0.217 | O–C 1.13 | C–O 3.08, O–O 3.09 | 2.28 | 0.05 | yes |

### NH₃

| Started | Ended | Energy (eV) | E_slab (eV) | Adsorption energy (eV) | Its bonds (Å) | Closest contacts (Å) | Height (Å) | Face's largest move (Å) | Counts |
| --- | --- | --- | --- | --- | --- | --- | --- | --- | --- |
| whole | whole | −1121.2588 | −1098.2509 | −2.231 | N–H 1.02, N–H 1.02, N–H 1.02 | N–Pd 2.05, H–O 2.21 | 0.43 | 0.09 | yes |
| whole | whole | −1121.2571 | −1098.2509 | −2.229 | N–H 1.02, N–H 1.02, N–H 1.02 | N–Pd 2.05, H–O 2.20 | 0.43 | 0.09 | yes |
| whole | whole | −1120.0259 | −1098.2509 | −0.998 | N–H 1.01, N–H 1.02, N–H 1.03 | H–F 1.81, N–Pd 2.27 | 0.64 | 0.21 | yes |
| whole | whole | −1120.0254 | −1098.2509 | −0.998 | N–H 1.01, N–H 1.02, N–H 1.03 | H–F 1.82, N–Pd 2.28 | 0.64 | 0.21 | yes |
| whole | whole | −1119.7429 | −1098.2509 | −0.715 | N–H 1.01, N–H 1.01, N–H 1.02 | H–F 1.91, N–Pd 2.60 | 0.74 | 0.06 | yes |
| whole | whole | −1119.2864 | −1098.2509 | −0.259 | N–H 1.01, N–H 1.01, N–H 1.01 | H–F 2.02, N–F 3.03 | 2.52 | 0.05 | yes |
| whole | whole | −1119.1924 | −1098.2509 | −0.165 | N–H 1.01, N–H 1.01, N–H 1.01 | H–F 2.64, N–F 3.17 | 2.50 | 0.07 | yes |

For the most strongly bound try, CO, E = −1116.6668 − (−1098.2509) − (−16.0395) = −2.376 eV. The whole search took 11 minutes on a machine with 60 CPU cores.

## Result

| Molecule | PET-MAD (eV) | Closest contacts (Å) |
| --- | --- | --- |
| CO | −2.38 | C–Pd 1.84, O–Pd 2.97 |
| NH₃ | −2.23 | N–Pd 2.05, H–O 2.21 |
| H₂O | −1.39 | H–O 2.06, O–Pd 2.09 |
| CO₂ | −0.82 | O–Pd 2.20, C–O 2.81 |
| H₂O, split | −0.68 | H–F 0.96, O–Pd 1.92 |

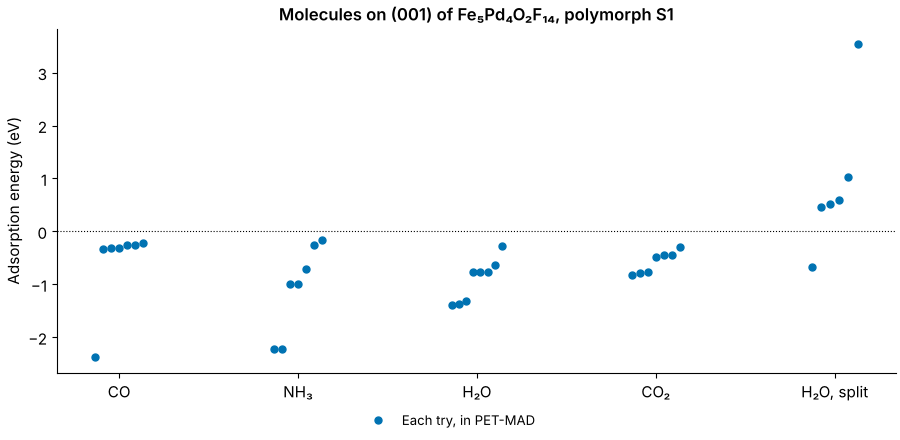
The adsorption energy at the end of each try that counts. Below zero the molecule is bound.

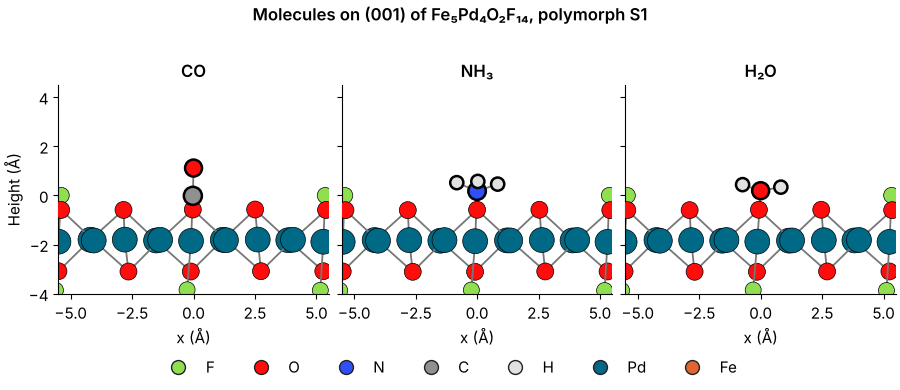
The geometries of the most strongly bound molecules in PET-MAD, seen along y, with a slice of the slab 7.2 Å deep. The molecule's atoms have heavy outlines and are drawn in front, and heights are from the face's outermost atom, which can lie outside the slice.

## Limits

These are static energies at 0 K for one molecule in each cell, with no zero-point energy or entropy. No barrier to splitting was calculated, and a search from random starts can miss the lowest site. Molecules with a spin, such as O₂, were left out, as PET-MAD has none. CO₂ was only started straight, and its lowest try stayed nearly so. Bent and bonded to the face, it might bind far more strongly. No try has a value in DFT, so these have no error bar.

## Warnings and later runs

These are from the report's output for this calculation, and apply here too.

PET-MAD usually overbinds CO₂. On other faces, DFT bound it more weakly in 95% of 257 checks, by a median of 0.15 eV, or 28%.
